# Growing a film: the amorphous limit and substrates: AlCrGaAgBr8O, polymorph F1

The nominal charges in AlCrGaAgBr8O are Al +3, Cr +3, Ga +3, Ag +1, Br -1 and O -2.

Five copies of S1, of 104 atoms each, were melted in the learned potential at 2500 K, which is superheated and no melting point, and held there for 8 ps. Each liquid was relaxed as it stood, and also cooled from 1875 to 500 K at 43 K/ps and then relaxed.

To melt it, the crystal was expanded and heated in steps. The slowest element's mean square displacement in each step, as the median of the five, and then in each held liquid over its second half:
```
1200 K  0.72 Å²
1600 K  1.62 Å²
2000 K  3.31 Å²
2500 K  9.03 Å²
in the liquids: 14.1 9.9 6.0 14.4 7.1 Å²
```

Energies in meV/atom at 0 K. Strongest Bragg peak (S1 has 0.63; above 0.5 not counted as a glass). Share of the nominal anions bonded to another one.
```
melt  quench   E - E(S1)  V/V(S1)  Bragg peak  paired anions
   1  at once     +156.7     1.07        0.21           0.08
   2  at once     +113.5     1.09        0.15           0.04
   3  at once     +111.4     1.06        0.16           0.04
   4  at once     +140.6     1.05        0.15           0.07
   5  at once     +134.2     1.07        0.15           0.04
   1  cooled       +84.9     1.11        0.18           0.00
   2  cooled       +77.7     1.07        0.18           0.00
   3  cooled      +101.9     1.07        0.14           0.06
   4  cooled       +95.3     1.11        0.16           0.03
   5  cooled       +92.2     1.15        0.19           0.03
at once: 5 glasses, lowest +111.4, mean +131.3, standard deviation 19.1
cooled: 5 glasses, lowest +77.7, mean +90.4, standard deviation 9.4
```

The samples are small and were cooled in picoseconds, so a real amorphous film would lie lower, and the limit is an upper bound. The standard deviation is between melts, and leaves out the error of the potential. Only lattices were compared, with nothing calculated of the interface or of reactions at it. Matches in large cells often arise by chance.

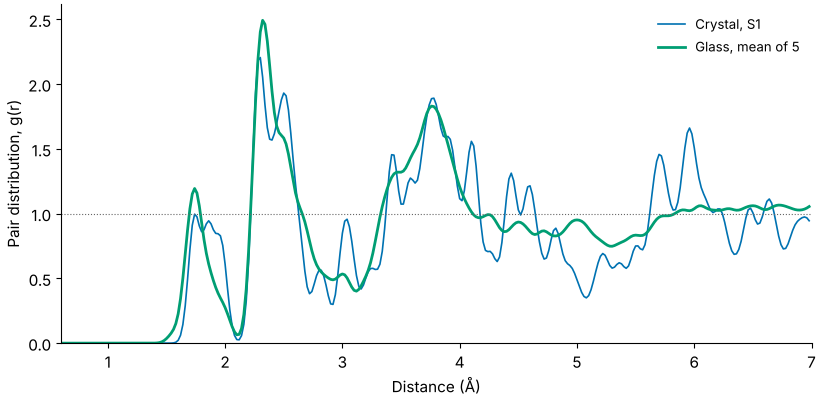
The pair distribution of all atoms in S1 and in the cooled glasses, broadened by 0.05 Å.

Each close polymorph's matches follow. Planes are indexed in the conventional cell on the first line, and a positive strain stretches the film.

```
F1: P-1, a b c 7.700 8.461 13.257, angles 73.6 74.2 70.2, from DFT, at this ordering's positions with shared sites taken as one
substrate  face        film plane  cells, film:substrate  area (Å²)  film's strains (%)
MgO        (0 0 1)     (1 0 0)                      1:12      105.2  +0.76 -2.98
substrates that match: 1 of 29
```

```
F3: P-1, a b c 7.594 8.504 13.255, angles 71.9 78.0 70.7, from DFT, at this ordering's positions with shared sites taken as one
substrate  face        film plane  cells, film:substrate  area (Å²)  film's strains (%)
CaF2       (1 1 1)     (0 1 1)                       1:8      101.5  +0.82 -0.63
Au         (1 1 1)     (0 1 1)                      1:14      102.1  +1.10 -0.35
Si         (1 1 1)     (0 1 1)                       1:8      102.3  +1.22 -0.23
GaP        (1 1 1)     (0 1 1)                       1:8      102.5  +1.31 -0.14
Cu         (1 1 1)     (0 1 0)                      1:18       98.8  +1.36 -0.96
MgO        (0 0 1)     (1 0 0)                      1:12      105.2  -0.12 -1.72
substrates that match: 8 of 29, the first 6 shown
```

```
F2: P-1, a b c 7.649 8.524 12.691, angles 92.2 99.3 112.7, from DFT, at this ordering's positions with shared sites taken as one
substrate  face        film plane  cells, film:substrate  area (Å²)  film's strains (%)
BaF2       (1 1 0)     (0 1 -1)                      1:4      107.5  +1.65 -1.50
Au         (1 1 1)     (0 1 -1)                     1:15      109.3  +2.50 -0.66
LiF        (0 0 1)     (0 0 1)                      2:15      118.6  +0.17 -1.54
Ge         (0 0 1)     (1 -1 0)                      1:7      111.9  +1.40 -1.80
GaAs       (0 0 1)     (1 -1 0)                      1:7      111.7  +1.31 -1.88
KTaO3      (0 0 1)     (1 -1 0)                      1:7      111.0  +0.99 -2.20
substrates that match: 6 of 29
```

```
S87: P1, a b c 7.712 8.324 13.160, angles 85.5 88.9 67.7, from DFT
substrate  face        film plane  cells, film:substrate  area (Å²)  film's strains (%)
CaF2       (1 1 1)     (0 1 0)                       1:8      101.5  +1.21 -1.17
Au         (1 1 1)     (0 1 0)                      1:14      102.1  +1.49 -0.90
Si         (1 1 1)     (0 1 0)                       1:8      102.3  +1.62 -0.78
GaP        (1 1 1)     (0 1 0)                       1:8      102.5  +1.70 -0.69
Cu         (1 1 1)     (0 1 0)                      1:18       98.8  -0.13 -2.48
BaF2       (1 1 1)     (0 1 0)                       1:6       98.8  -0.15 -2.51
substrates that match: 8 of 29, the first 6 shown
```

```
S89: P1, a b c 7.667 14.328 15.543, angles 67.4 84.5 84.0, from DFT
substrate  face        film plane  cells, film:substrate  area (Å²)  film's strains (%)
Cu         (1 1 1)     (0 1 0)                      1:21      115.3  -0.76 -2.07
substrates that match: 1 of 29
```

```
S96: P1, a b c 7.655 8.403 25.600, angles 81.0 89.4 68.5, from DFT
substrate  face        film plane  cells, film:substrate  area (Å²)  film's strains (%)
LiF        (0 0 1)     (0 0 1)                      2:15      118.6  +0.40 -1.29
Cu         (1 1 1)     (0 0 1)                      2:21      115.3  -0.98 -2.73
substrates that match: 2 of 29
```

```
S98: P1, a b c 8.833 13.506 14.194, angles 105.8 100.3 94.0, from DFT
substrates that match: 0 of 29
```

```
S102: P1, a b c 7.698 8.407 13.255, angles 91.9 106.4 111.9, from DFT
substrate  face        film plane  cells, film:substrate  area (Å²)  film's strains (%)
AlN        (0 0 0 1)   (1 0 -1)                     1:13      108.3  +2.59 -2.66
LiF        (0 0 1)     (0 0 1)                      2:15      118.6  +0.47 -1.68
Cu         (1 1 1)     (1 -1 0)                     1:21      115.3  +1.92 -1.88
substrates that match: 3 of 29
```

Those substrates' conventional cells, in Å, as relaxed in r²SCAN+rVV10:
```
MgO      Fm-3m     4.187 4.187 4.187
CaF2     Fm-3m     5.413 5.413 5.413
Au       Fm-3m     4.103 4.103 4.103
Si       Fd-3m     5.434 5.434 5.434
GaP      F-43m     5.439 5.439 5.439
Cu       Fm-3m     3.561 3.561 3.561
BaF2     Fm-3m     6.166 6.166 6.166
LiF      Fm-3m     3.977 3.977 3.977
Ge       Fd-3m     5.654 5.654 5.654
GaAs     F-43m     5.649 5.649 5.649
KTaO3    Pm-3m     3.982 3.982 3.982
AlN      P6_3mc    3.101 3.101 4.969
```
